# Inelastic neutron scattering: YScAl16Hg2O28, polymorph F2

The nominal charges in YScAl16Hg2O28 are Y +3, Sc +3, Al +3, Hg +1 and O -2.

The phonons here are calculated in the learned interatomic potential that was used for the structure search.

A neutron that creates a phonon loses that phonon's energy, so the scattering at each momentum transfer Q maps the spectrum. For one mode of angular frequency ω and eigenvector e, the strength is |Σ b·exp(−Q·U·Q/2)·(Q·e)/√m|²·(n + 1)·ħ/(2ω). Σ runs over the primitive cell's N atoms, b is the natural element's coherent scattering length in pymatgen's table, U the atom's mean square displacement, m its mass and n the mode's occupation. The dynamical matrix is taken at Q with the atoms' positions in its phases, so e already holds the phase factor through which the atoms interfere. S(Q, E) is the sum of the strengths in an energy bin, averaged over the directions of Q, and divided by N and by the bin's width. Modes under 0.1 THz are left out.

Polymorph F2's values are those of ordering F2-1 (P1, 48 atoms) alone. It stands for 99% of the weight at 300 K, which is its own and that of any other orderings that weren't calculated and are assigned to it. It is periodic, so disorder among the sites isn't included.

## Polymorph F2

The phonons are the learned potential's, from a supercell of 3408 atoms. In each of 40 shells of Q, 0.25 1/Å thick, 100 vectors were drawn at random. The table gives S(Q, E) in thousandths of fm² per meV and atom, averaged over ranges of Q in 1/Å. Empty rows are skipped. Below the optical modes the scattering comes from few of the vectors, and is the least sure. Warming fills the low modes, but its thermal factor also weakens every one-phonon line, so the warm spectrum can lie under the cold one at high energies.

| Energy (meV) | 20 K, Q 0 to 2 | 20 K, Q 2 to 4 | 20 K, Q 4 to 6 | 20 K, Q 6 to 8 | 20 K, Q 8 to 10 | 300 K, Q 2 to 10 |
| --- | --- | --- | --- | --- | --- | --- |
| 0.0 to 2.6 | 0.0 | 0.5 | 2.2 | 7.1 | 7.9 | 32.9 |
| 2.6 to 5.2 | 2.4 | 16.6 | 47.0 | 78.3 | 113.7 | 176.3 |
| 5.2 to 7.8 | 2.1 | 20.5 | 52.9 | 102.0 | 166.8 | 218.2 |
| 7.8 to 10.4 | 0.6 | 6.7 | 18.0 | 33.9 | 52.9 | 65.5 |
| 10.4 to 13.0 | 0.5 | 6.1 | 15.4 | 29.4 | 46.4 | 54.8 |
| 13.0 to 15.7 | 0.7 | 7.6 | 21.6 | 37.0 | 60.0 | 61.8 |
| 15.7 to 18.3 | 0.7 | 7.3 | 22.0 | 41.3 | 56.7 | 56.0 |
| 18.3 to 20.9 | 0.6 | 6.9 | 20.9 | 36.1 | 51.2 | 46.3 |
| 20.9 to 23.5 | 0.9 | 9.5 | 25.2 | 51.4 | 66.2 | 54.7 |
| 23.5 to 26.1 | 0.8 | 9.1 | 25.3 | 48.3 | 69.7 | 52.3 |
| 26.1 to 28.7 | 0.8 | 8.6 | 25.4 | 45.2 | 65.5 | 47.4 |
| 28.7 to 31.3 | 0.8 | 8.7 | 24.8 | 43.8 | 61.7 | 43.5 |
| 31.3 to 33.9 | 0.8 | 8.9 | 24.7 | 46.1 | 66.9 | 44.0 |
| 33.9 to 36.5 | 0.8 | 8.6 | 22.5 | 42.8 | 60.2 | 39.1 |
| 36.5 to 39.1 | 0.8 | 8.9 | 24.7 | 44.4 | 65.6 | 40.7 |
| 39.1 to 41.7 | 0.7 | 7.3 | 20.4 | 37.9 | 52.4 | 32.6 |
| 41.7 to 44.3 | 0.8 | 7.8 | 21.5 | 38.3 | 56.8 | 33.6 |
| 44.3 to 47.0 | 0.7 | 7.1 | 18.1 | 34.8 | 49.0 | 28.8 |
| 47.0 to 49.6 | 0.7 | 7.4 | 20.0 | 37.4 | 54.4 | 31.0 |
| 49.6 to 52.2 | 0.7 | 6.8 | 17.6 | 31.7 | 48.5 | 26.8 |
| 52.2 to 54.8 | 0.8 | 7.3 | 19.1 | 34.1 | 51.3 | 28.4 |
| 54.8 to 57.4 | 0.8 | 6.6 | 16.5 | 29.5 | 45.8 | 24.6 |
| 57.4 to 60.0 | 0.8 | 6.3 | 16.8 | 29.8 | 45.4 | 24.3 |
| 60.0 to 62.6 | 0.8 | 5.9 | 15.6 | 27.5 | 43.6 | 22.7 |
| 62.6 to 65.2 | 0.7 | 4.9 | 13.0 | 22.9 | 34.9 | 18.5 |
| 65.2 to 67.8 | 0.7 | 5.3 | 13.4 | 23.4 | 37.7 | 19.2 |
| 67.8 to 70.4 | 0.8 | 5.1 | 13.8 | 23.8 | 38.6 | 19.5 |
| 70.4 to 73.0 | 0.7 | 4.5 | 11.5 | 20.8 | 32.8 | 16.6 |
| 73.0 to 75.6 | 0.7 | 4.3 | 10.8 | 19.8 | 32.3 | 15.9 |
| 75.6 to 78.3 | 0.7 | 4.0 | 10.0 | 17.2 | 27.8 | 14.0 |
| 78.3 to 80.9 | 0.6 | 3.4 | 9.0 | 16.3 | 26.8 | 13.1 |
| 80.9 to 83.5 | 0.8 | 3.5 | 8.9 | 17.4 | 28.5 | 13.7 |
| 83.5 to 86.1 | 0.8 | 3.9 | 9.8 | 17.9 | 28.1 | 13.9 |
| 86.1 to 88.7 | 0.7 | 3.3 | 8.4 | 15.1 | 24.6 | 11.9 |
| 88.7 to 91.3 | 0.7 | 3.3 | 8.6 | 16.3 | 26.2 | 12.6 |
| 91.3 to 93.9 | 0.8 | 3.5 | 8.8 | 16.5 | 26.0 | 12.6 |
| 93.9 to 96.5 | 0.8 | 3.0 | 7.3 | 14.9 | 22.5 | 11.0 |
| 96.5 to 99.1 | 0.6 | 2.5 | 6.1 | 11.7 | 19.2 | 9.1 |
| 99.1 to 101.7 | 0.5 | 1.8 | 4.2 | 8.5 | 12.9 | 6.3 |
| 101.7 to 104.3 | 0.5 | 2.1 | 5.2 | 9.2 | 14.7 | 7.1 |
| 104.3 to 106.9 | 0.3 | 1.4 | 3.3 | 7.0 | 9.8 | 4.9 |
| 106.9 to 109.6 | 0.2 | 1.5 | 3.4 | 6.2 | 9.8 | 4.7 |
| 109.6 to 112.2 | 0.1 | 0.8 | 1.9 | 3.4 | 5.4 | 2.6 |
| 112.2 to 114.8 | 0.0 | 0.1 | 0.1 | 0.2 | 0.4 | 0.2 |
| 114.8 to 117.4 | 0.1 | 0.7 | 1.6 | 3.2 | 5.3 | 2.4 |
| 117.4 to 120.0 | 0.0 | 0.0 | 0.1 | 0.1 | 0.2 | 0.1 |

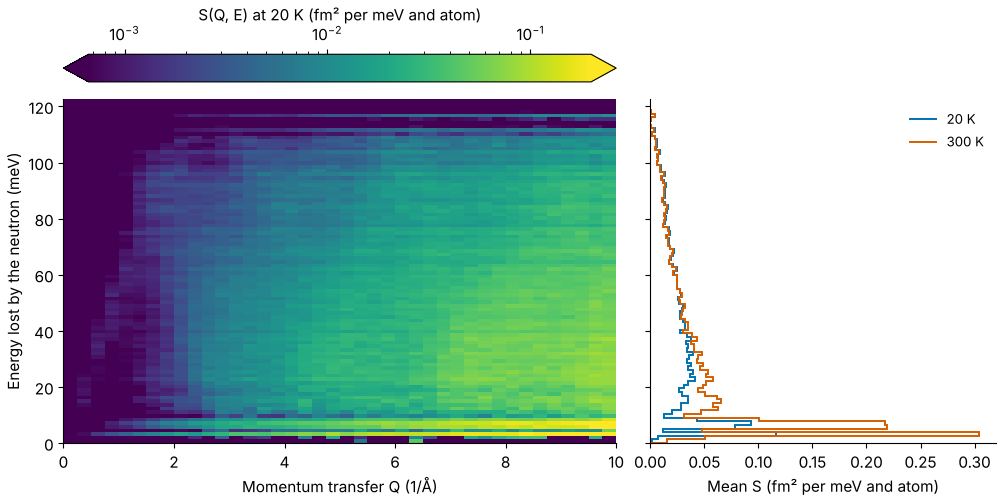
The coherent one-phonon scattering by a powder of F2 at 20 K (left, on a logarithmic scale), and its mean over Q from 2 to 10 1/Å at two temperatures (right). The speckle comes from sampling 100 vectors in each shell of Q.

These are the peaks of the mean spectrum at 20 K. A peak is a bin, 1.30 meV wide, that stands over three combined standard errors above the dip between it and any higher one. The search starts after the first bin that lies wholly above 0.1 THz, and at most the ten highest are listed.

| Energy (meV) | THz | S (fm² per meV and atom) | Standard error of S over ten batches of directions |
| --- | --- | --- | --- |
| 3.3 | 0.79 | 0.1161 | ±0.0021 |
| 7.2 | 1.73 | 0.0931 | ±0.0021 |
| 15.0 | 3.63 | 0.0346 | ±0.0009 |
| 22.8 | 5.52 | 0.0411 | ±0.0012 |
| 32.0 | 7.73 | 0.0394 | ±0.0005 |
| 37.2 | 8.99 | 0.0377 | ±0.0006 |
| 42.4 | 10.25 | 0.0324 | ±0.0006 |
| 48.9 | 11.83 | 0.0305 | ±0.0002 |
| 52.8 | 12.77 | 0.0283 | ±0.0004 |
| 62.0 | 14.98 | 0.0245 | ±0.0003 |

## Limits

The bars cover the sampling alone. Incoherent scattering, absorption, scattering by several phonons and the modes' widths are left out, as is which Q and E an instrument can reach. No separate long-range electric term is added to the phonons, so the splitting of longitudinal from transverse optical modes is missing at Γ and rough near it. Neutrons are strongly absorbed by natural Hg, and that absorption is left out.
